# Isotope shifts of the vibrations: Cs7K6Rb7Tl7N9, polymorph S354

The nominal charges in Cs7K6Rb7Tl7N9 are Cs +1, K +1, Rb +1, Tl +1 and N -3.

The modes are from r²SCAN+rVV10, in our DFT code. The log of the vibrations tells of the occupations.

Changing an isotope changes the masses and leaves the force constants alone, so the shifts show which atoms each line belongs to. The dynamical matrix was built again from the force constants that were calculated for the vibrations at Γ, with each of the elements below in turn given another mass, and modes were paired by the overlap of their eigenvectors. A star marks a pair whose squared overlap is under 0.7, where the new mass mixes neighbouring modes and the shift means little. The masses are physical constants.

| Element | Usual mass (amu) | Substituted mass (amu) |
| --- | --- | --- |
| N | 14.007 | 15.000 |
| K | 39.098 | 40.962 |
| Rb | 85.468 | 86.909 |

| cm⁻¹ | Symmetry | N's share (%), and shift with ¹⁵N (cm⁻¹) | K's share (%), and shift with ⁴¹K (cm⁻¹) | Rb's share (%), and shift with ⁸⁷Rb (cm⁻¹) |
| --- | --- | --- | --- | --- |
| 9.6 | A | 0, 0.00 | 2, 0.00 | 73, -0.06 |
| 12.6 | A | 1, 0.00 | 2, 0.00 | 80, -0.08 |
| 14.6 | A | 6, -0.03 | 2, -0.01 | 24, -0.03 |
| 16.7 | A | 4, -0.03 | 3, -0.01 | 23, -0.04 |
| 17.2 | A | 2, -0.01 | 2, -0.01 | 67, -0.09 |
| 20.2 | A | 2, -0.01 | 3, -0.01 | 41, -0.07 |
| 21.1 | A | 1, -0.01 | 5, -0.03 | 41, -0.07 |
| 22.3 | A | 0, 0.00 | 1, -0.01 | 82, -0.15 |
| 24.1 | A | 1, -0.01 | 1, -0.01 | 57, -0.11 |
| 25.4 | A | 1, -0.01 | 2, -0.01 | 70, -0.15 |
| 25.7 | A | 1, -0.01 | 1, 0.00 | 75, -0.16 |
| 27.0 | A | 3, -0.03 | 3, -0.02 | 28, -0.06 |
| 27.5 | A | 3, -0.03 | 4, -0.03 | 22, -0.05 |
| 28.0 | A | 2, -0.02 | 6, -0.04 | 25, -0.06 |
| 30.3 | A | 1, -0.01 | 4, -0.03 | 49, -0.16* |
| 30.4 | A | 1, -0.01 | 2, -0.01 | 61, -0.12* |
| 31.6 | A | 2, -0.03 | 4, -0.03 | 54, -0.15 |
| 32.2 | A | 1, -0.01 | 3, -0.03 | 48, -0.12 |
| 33.6 | A | 2, -0.02 | 3, -0.03 | 54, -0.15 |
| 35.0 | A | 2, -0.02 | 3, -0.03 | 21, -0.06 |
| 35.9 | A | 7, -0.10 | 4, -0.03 | 32, -0.10 |
| 36.2 | A | 6, -0.07 | 6, -0.06 | 22, -0.07 |
| 37.4 | A | 3, -0.04 | 6, -0.05 | 67, -0.21 |
| 37.7 | A | 1, -0.02 | 6, -0.06 | 36, -0.12 |
| 38.0 | A | 1, -0.01 | 2, -0.02 | 70, -0.21 |
| 39.4 | A | 3, -0.05 | 6, -0.06 | 20, -0.07 |
| 39.9 | A | 2, -0.02 | 8, -0.07 | 38, -0.13 |
| 41.0 | A | 4, -0.05 | 5, -0.05 | 13, -0.05 |
| 41.5 | A | 1, -0.02 | 5, -0.05 | 11, -0.05 |
| 41.6 | A | 1, -0.01 | 4, -0.04 | 15, -0.04 |
| 42.2 | A | 2, -0.03 | 3, -0.03 | 38, -0.13 |
| 43.3 | A | 1, -0.02 | 4, -0.04 | 73, -0.26 |
| 44.7 | A | 4, -0.06 | 3, -0.03 | 26, -0.10 |
| 45.3 | A | 4, -0.09 | 9, -0.09 | 28, -0.11 |
| 45.4 | A | 5, -0.06 | 8, -0.08 | 25, -0.10 |
| 46.0 | A | 2, -0.04 | 6, -0.07 | 67, -0.25 |
| 47.2 | A | 2, -0.04 | 8, -0.09 | 49, -0.20 |
| 48.1 | A | 3, -0.04 | 2, -0.02 | 41, -0.15 |
| 48.5 | A | 2, -0.04 | 4, -0.05 | 7, -0.03 |
| 49.4 | A | 2, -0.03 | 7, -0.08 | 20, -0.09 |
| 49.9 | A | 6, -0.11 | 7, -0.08 | 28, -0.11 |
| 50.4 | A | 1, -0.01 | 8, -0.10 | 74, -0.32 |
| 51.1 | A | 3, -0.06 | 10, -0.13 | 13, -0.05 |
| 51.9 | A | 2, -0.04 | 5, -0.06 | 40, -0.17 |
| 52.6 | A | 6, -0.11 | 21, -0.25 | 8, -0.03 |
| 54.1 | A | 0, -0.01 | 11, -0.14 | 24, -0.10 |
| 55.2 | A | 2, -0.05 | 5, -0.06 | 4, -0.02 |
| 56.5 | A | 2, -0.04 | 11, -0.08* | 8, -0.04 |
| 56.9 | A | 1, -0.02 | 37, -0.59* | 9, -0.04 |
| 59.1 | A | 2, -0.04 | 20, -0.31 | 4, -0.02 |
| 60.4 | A | 1, -0.02 | 33, -0.43 | 11, -0.06 |
| 61.1 | A | 3, -0.07 | 14, -0.22 | 5, -0.03 |
| 61.4 | A | 2, -0.05 | 17, -0.23 | 5, -0.02 |
| 63.9 | A | 2, -0.05 | 14, -0.20 | 2, -0.01 |
| 65.6 | A | 2, -0.06 | 20, -0.34 | 4, -0.02 |
| 65.8 | A | 6, -0.16 | 23, -0.35 | 5, -0.03 |
| 67.6 | A | 7, -0.19 | 33, -0.53 | 10, -0.05 |
| 68.2 | A | 3, -0.06 | 58, -0.88 | 6, -0.03 |
| 69.5 | A | 30, -0.67 | 23, -0.36 | 3, -0.02 |
| 72.0 | A | 7, -0.15 | 17, -0.32 | 7, -0.05 |
| 73.5 | A | 2, -0.06 | 25, -0.46 | 20, -0.12 |
| 74.6 | A | 8, -0.18 | 48, -0.86 | 2, -0.01 |
| 75.8 | A | 3, -0.08 | 56, -0.86 | 1, -0.01 |
| 77.6 | A | 5, -0.13 | 62, -1.09 | 12, -0.07 |
| 80.3 | A | 6, -0.16 | 67, -1.24 | 5, -0.03 |
| 82.1 | A | 1, -0.03 | 71, -1.35 | 4, -0.03 |
| 84.7 | A | 17, -0.68 | 59, -1.17 | 4, -0.03 |
| 86.8 | A | 14, -0.52 | 63, -1.27 | 1, -0.01 |
| 88.6 | A | 24, -0.63 | 47, -1.04 | 2, -0.02 |
| 90.2 | A | 11, -0.26 | 52, -1.06 | 6, -0.05 |
| 92.1 | A | 6, -0.14 | 24, -0.47 | 4, -0.03 |
| 94.7 | A | 2, -0.05 | 64, -1.41 | 10, -0.08 |
| 96.8 | A | 2, -0.07 | 40, -0.83 | 2, -0.01 |
| 97.8 | A | 6, -0.23 | 38, -1.04 | 6, -0.05 |
| 99.4 | A | 6, -0.17 | 41, -0.68 | 2, -0.02 |
| 103.8 | A | 28, -1.04 | 58, -1.42 | 0, 0.00 |
| 110.3 | A | 2, -0.09 | 86, -2.17 | 0, 0.00 |
| 111.0 | A | 2, -0.09 | 89, -2.25 | 0, 0.00 |
| 118.9 | A | 55, -2.47 | 37, -1.05 | 0, 0.00 |
| 121.3 | A | 54, -2.78* | 39, -0.16* | 0, 0.00 |
| 121.8 | A | 25, -0.14 | 67, -2.74* | 0, 0.00 |
| 136.7 | A | 93, -4.29 | 2, -0.06 | 0, 0.00 |
| 139.4 | A | 59, -2.72 | 37, -1.16 | 0, 0.00 |
| 146.6 | A | 89, -4.38 | 4, -0.15 | 0, 0.00 |
| 148.2 | A | 91, -4.53 | 3, -0.11 | 0, 0.00 |
| 155.8 | A | 89, -4.64 | 2, -0.07 | 0, 0.00 |
| 158.3 | A | 89, -4.73 | 1, -0.04 | 0, 0.00 |
| 160.8 | A | 81, -4.34 | 15, -0.53 | 0, 0.00 |
| 169.9 | A | 92, -5.30 | 4, -0.17 | 0, 0.00 |
| 171.3 | A | 82, -4.75 | 8, -0.31 | 0, 0.00 |
| 179.6 | A | 91, -5.50 | 0, -0.01 | 0, 0.00 |
| 182.4 | A | 80, -4.83 | 18, -0.71 | 0, 0.00 |
| 191.8 | A | 95, -6.11 | 2, -0.08 | 0, 0.00 |
| 208.7 | A | 98, -6.88 | 0, -0.01 | 0, 0.00 |
| 235.0 | A | 99, -7.81 | 0, 0.00 | 0, 0.00 |
| 254.6 | A | 100, -8.54 | 0, 0.00 | 0, 0.00 |
| 275.2 | A | 99, -9.19 | 0, -0.01 | 0, 0.00 |
| 277.8 | A | 99, -9.30 | 0, 0.00 | 0, 0.00 |
| 601.0 | A | 100, -20.22 | 0, -0.01 | 0, 0.00 |
| 624.8 | A | 100, -21.03 | 0, 0.00 | 0, 0.00 |
| 1315.2 | A | 100, -44.28 | 0, 0.00 | 0, 0.00 |
| 1661.5 | A | 100, -55.93 | 0, 0.00 | 0, 0.00 |
| 1673.4 | A | 100, -56.34 | 0, 0.00 | 0, 0.00 |
| 1765.1 | A | 100, -59.43 | 0, 0.00 | 0, 0.00 |
| 2074.4 | A | 100, -69.84 | 0, 0.00 | 0, 0.00 |

For a small change of mass, or a mode that the element dominates, and unless the mode mixes with a near one of its own symmetry, a shift is close to ω[√(1 − s(1 − m/m′)) − 1], where m and m′ are the two masses and s is the element's share of the kinetic energy. That is exact for a diatomic molecule, and for any mode to first order in the change of mass. For the mode at 2074 cm⁻¹ (A) with ¹⁵N that is 2074.4 × [√(1 − 1.000 × 0.0662) − 1] = -69.84 cm⁻¹, against -69.84 from the whole matrix. The shifts are harmonic, and leave out the change of volume and the disorder of a mixture of isotopes.

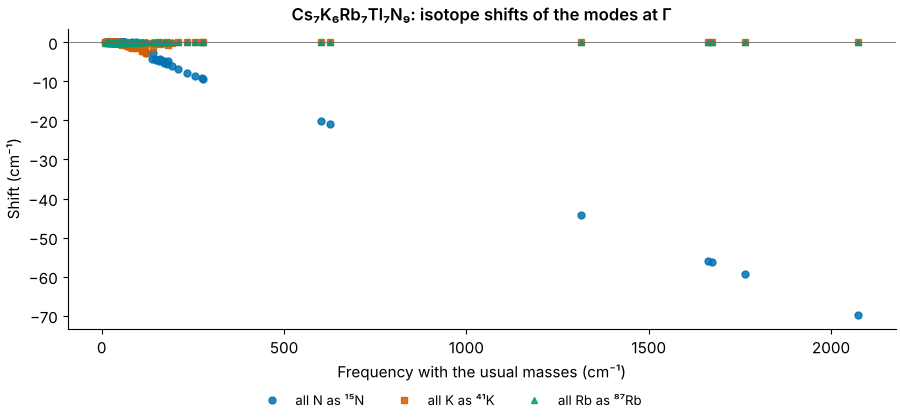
How far each real mode at Γ of polymorph S354 of Cs7K6Rb7Tl7N9 moves when all atoms of one element are given another isotope's mass.
